# Inelastic neutron scattering: K3TaNbRuO9, polymorph F2

The nominal charges in K3TaNbRuO9 are K +1, Ta +5, Nb +5, Ru +5 and O -2.

The phonons here are calculated in the learned interatomic potential that was used for the structure search.

A neutron that creates a phonon loses that phonon's energy, so the scattering at each momentum transfer Q maps the spectrum. For one mode of angular frequency ω and eigenvector e, the strength is |Σ b·exp(−Q·U·Q/2)·(Q·e)/√m|²·(n + 1)·ħ/(2ω). Σ runs over the primitive cell's N atoms, b is the natural element's coherent scattering length in pymatgen's table, U the atom's mean square displacement, m its mass and n the mode's occupation. The dynamical matrix is taken at Q with the atoms' positions in its phases, so e already holds the phase factor through which the atoms interfere. S(Q, E) is the sum of the strengths in an energy bin, averaged over the directions of Q, and divided by N and by the bin's width. Modes under 0.1 THz are left out.

Polymorph F2 is an ensemble of orderings. This covers ordering F2-68 (P1, 60 atoms) and ordering F2-1 (P1, 60 atoms), which stand for 46% and 45% of its weight at 300 K, each for itself and for any uncalculated orderings that are assigned to it.

## Ordering F2-68

The phonons are the learned potential's, from a supercell of 3420 atoms. In each of 40 shells of Q, 0.25 1/Å thick, 100 vectors were drawn at random. The table gives S(Q, E) in thousandths of fm² per meV and atom, averaged over ranges of Q in 1/Å. Empty rows are skipped. Below the optical modes the scattering comes from few of the vectors, and is the least sure. Warming fills the low modes, but its thermal factor also weakens every one-phonon line, so the warm spectrum can lie under the cold one at high energies.

| Energy (meV) | 20 K, Q 0 to 2 | 20 K, Q 2 to 4 | 20 K, Q 4 to 6 | 20 K, Q 6 to 8 | 20 K, Q 8 to 10 | 300 K, Q 2 to 10 |
| --- | --- | --- | --- | --- | --- | --- |
| 0.0 to 2.6 | 0.0 | 0.4 | 0.6 | 18.0 | 3.7 | 46.4 |
| 2.6 to 5.2 | 0.2 | 2.6 | 2.3 | 9.2 | 10.1 | 31.0 |
| 5.2 to 7.9 | 0.5 | 4.1 | 11.7 | 28.2 | 34.0 | 70.0 |
| 7.9 to 10.5 | 0.9 | 9.0 | 21.2 | 43.0 | 65.9 | 96.7 |
| 10.5 to 13.1 | 0.8 | 8.8 | 19.4 | 38.3 | 55.7 | 69.8 |
| 13.1 to 15.7 | 0.7 | 7.6 | 22.5 | 41.2 | 58.6 | 61.6 |
| 15.7 to 18.3 | 1.0 | 13.0 | 36.8 | 67.9 | 96.1 | 87.1 |
| 18.3 to 21.0 | 1.2 | 18.6 | 47.8 | 92.1 | 125.5 | 106.9 |
| 21.0 to 23.6 | 1.4 | 18.0 | 48.1 | 85.1 | 116.0 | 93.8 |
| 23.6 to 26.2 | 1.6 | 18.7 | 47.5 | 87.5 | 128.8 | 92.9 |
| 26.2 to 28.8 | 1.8 | 18.3 | 48.2 | 85.1 | 128.3 | 87.9 |
| 28.8 to 31.4 | 1.5 | 16.0 | 43.3 | 75.1 | 111.1 | 73.8 |
| 31.4 to 34.1 | 1.3 | 14.2 | 38.0 | 65.1 | 98.1 | 62.0 |
| 34.1 to 36.7 | 1.4 | 15.2 | 36.7 | 66.1 | 95.7 | 59.3 |
| 36.7 to 39.3 | 1.1 | 10.8 | 29.2 | 51.2 | 75.6 | 44.8 |
| 39.3 to 41.9 | 1.5 | 11.9 | 28.3 | 52.8 | 81.8 | 45.5 |
| 41.9 to 44.5 | 1.6 | 10.2 | 26.3 | 45.3 | 71.8 | 39.1 |
| 44.5 to 47.2 | 1.6 | 8.2 | 23.3 | 42.6 | 66.1 | 34.7 |
| 47.2 to 49.8 | 1.7 | 8.0 | 22.6 | 40.8 | 60.7 | 32.1 |
| 49.8 to 52.4 | 1.5 | 7.8 | 17.8 | 33.7 | 51.0 | 26.5 |
| 52.4 to 55.0 | 2.0 | 9.5 | 23.3 | 41.8 | 62.1 | 32.4 |
| 55.0 to 57.6 | 0.8 | 4.2 | 10.6 | 19.5 | 29.4 | 15.2 |
| 57.6 to 60.3 | 0.6 | 3.2 | 7.9 | 15.3 | 24.1 | 12.0 |
| 60.3 to 62.9 | 0.7 | 3.7 | 10.3 | 18.6 | 26.9 | 13.9 |
| 62.9 to 65.5 | 0.7 | 4.7 | 11.9 | 20.7 | 31.4 | 16.1 |
| 65.5 to 68.1 | 0.9 | 5.0 | 13.8 | 25.6 | 38.5 | 19.3 |
| 68.1 to 70.7 | 0.9 | 6.0 | 15.3 | 27.2 | 42.4 | 21.1 |
| 70.7 to 73.4 | 0.7 | 5.1 | 13.4 | 24.1 | 36.5 | 18.2 |
| 73.4 to 76.0 | 0.4 | 3.5 | 8.7 | 16.3 | 24.4 | 12.0 |
| 76.0 to 78.6 | 0.2 | 1.7 | 4.3 | 7.8 | 12.0 | 5.8 |
| 78.6 to 81.2 | 0.1 | 0.4 | 1.0 | 2.0 | 3.3 | 1.5 |
| 81.2 to 83.8 | 0.2 | 1.1 | 2.9 | 5.6 | 7.2 | 3.7 |
| 83.8 to 86.4 | 0.1 | 0.3 | 0.7 | 1.5 | 2.6 | 1.1 |
| 86.4 to 89.1 | 0.5 | 1.9 | 5.0 | 8.9 | 13.9 | 6.6 |
| 99.5 to 102.2 | 0.0 | 0.0 | 0.1 | 0.2 | 0.1 | 0.1 |
| 102.2 to 104.8 | 0.4 | 1.6 | 4.3 | 7.3 | 11.8 | 5.5 |
| 104.8 to 107.4 | 0.2 | 0.8 | 2.6 | 5.0 | 7.0 | 3.4 |
| 107.4 to 110.0 | 0.2 | 0.9 | 2.3 | 4.0 | 6.7 | 3.1 |
| 110.0 to 112.6 | 0.4 | 1.4 | 3.5 | 6.2 | 10.5 | 4.8 |
| 112.6 to 115.3 | 0.4 | 1.1 | 2.7 | 4.4 | 7.5 | 3.5 |
| 115.3 to 117.9 | 0.1 | 0.3 | 0.5 | 1.1 | 1.7 | 0.8 |

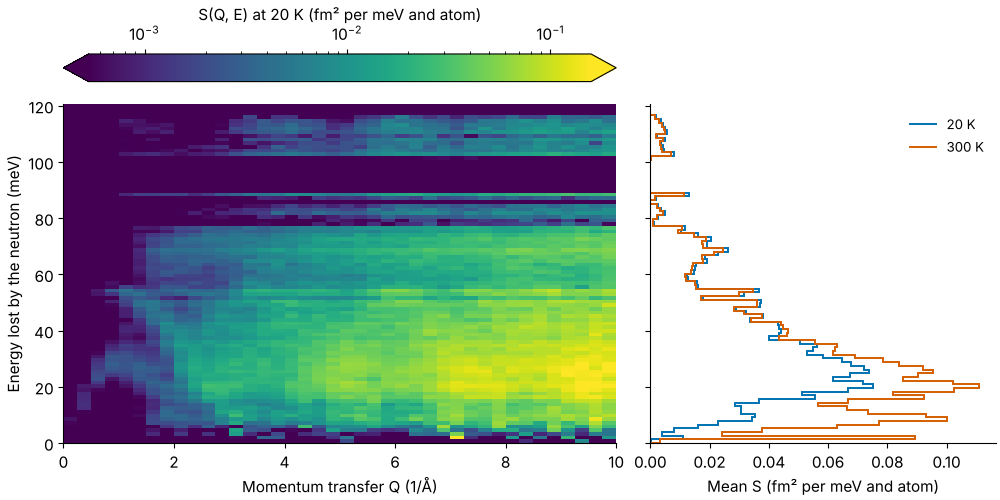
The coherent one-phonon scattering by a powder of ordering F2-68 at 20 K (left, on a logarithmic scale), and its mean over Q from 2 to 10 1/Å at two temperatures (right). The speckle comes from sampling 100 vectors in each shell of Q.

These are the peaks of the mean spectrum at 20 K. A peak is a bin, 1.31 meV wide, that stands over three combined standard errors above the dip between it and any higher one. The search starts after the first bin that lies wholly above 0.1 THz, and at most the ten highest are listed.

| Energy (meV) | THz | S (fm² per meV and atom) | Standard error of S over ten batches of directions |
| --- | --- | --- | --- |
| 20.3 | 4.91 | 0.0753 | ±0.0012 |
| 25.5 | 6.18 | 0.0738 | ±0.0019 |
| 40.0 | 9.66 | 0.0441 | ±0.0005 |
| 45.2 | 10.93 | 0.0380 | ±0.0008 |
| 50.4 | 12.19 | 0.0374 | ±0.0011 |
| 54.4 | 13.14 | 0.0367 | ±0.0008 |
| 68.8 | 16.63 | 0.0263 | ±0.0005 |
| 76.6 | 18.53 | 0.0118 | ±0.0002 |
| 88.4 | 21.38 | 0.0129 | ±0.0003 |
| 102.8 | 24.86 | 0.0081 | ±0.0002 |

## Ordering F2-1

The phonons are the learned potential's, from a supercell of 3420 atoms. In each of 40 shells of Q, 0.25 1/Å thick, 100 vectors were drawn at random. The table gives S(Q, E) in thousandths of fm² per meV and atom, averaged over ranges of Q in 1/Å. Empty rows are skipped. Below the optical modes the scattering comes from few of the vectors, and is the least sure. Warming fills the low modes, but its thermal factor also weakens every one-phonon line, so the warm spectrum can lie under the cold one at high energies.

| Energy (meV) | 20 K, Q 0 to 2 | 20 K, Q 2 to 4 | 20 K, Q 4 to 6 | 20 K, Q 6 to 8 | 20 K, Q 8 to 10 | 300 K, Q 2 to 10 |
| --- | --- | --- | --- | --- | --- | --- |
| 0.0 to 2.6 | 0.0 | 0.4 | 0.6 | 15.7 | 3.4 | 40.1 |
| 2.6 to 5.2 | 0.2 | 2.4 | 1.9 | 8.0 | 9.1 | 27.9 |
| 5.2 to 7.9 | 0.3 | 3.2 | 9.0 | 24.9 | 28.3 | 58.4 |
| 7.9 to 10.5 | 0.9 | 8.3 | 19.4 | 37.6 | 58.9 | 87.2 |
| 10.5 to 13.1 | 0.8 | 8.5 | 19.1 | 37.8 | 52.3 | 67.6 |
| 13.1 to 15.7 | 0.8 | 8.3 | 23.8 | 43.6 | 63.4 | 66.4 |
| 15.7 to 18.4 | 1.0 | 13.6 | 39.9 | 72.2 | 102.9 | 93.4 |
| 18.4 to 21.0 | 1.2 | 18.8 | 47.8 | 92.7 | 126.3 | 107.8 |
| 21.0 to 23.6 | 1.5 | 18.0 | 48.1 | 85.0 | 116.4 | 94.2 |
| 23.6 to 26.2 | 1.7 | 18.8 | 47.6 | 88.2 | 129.5 | 93.6 |
| 26.2 to 28.9 | 1.8 | 17.3 | 46.0 | 81.2 | 121.5 | 83.7 |
| 28.9 to 31.5 | 1.4 | 15.9 | 42.5 | 73.4 | 111.5 | 73.2 |
| 31.5 to 34.1 | 1.2 | 14.5 | 38.5 | 66.4 | 98.7 | 63.0 |
| 34.1 to 36.7 | 1.4 | 15.5 | 37.1 | 68.7 | 98.0 | 61.0 |
| 36.7 to 39.4 | 1.1 | 11.0 | 29.9 | 51.1 | 77.5 | 45.6 |
| 39.4 to 42.0 | 1.4 | 11.9 | 28.7 | 53.9 | 81.4 | 45.9 |
| 42.0 to 44.6 | 1.6 | 10.0 | 25.5 | 43.6 | 71.6 | 38.3 |
| 44.6 to 47.2 | 1.7 | 8.6 | 24.4 | 45.0 | 67.4 | 36.1 |
| 47.2 to 49.9 | 1.7 | 7.8 | 22.1 | 39.7 | 59.6 | 31.5 |
| 49.9 to 52.5 | 1.6 | 7.7 | 17.5 | 32.5 | 50.4 | 26.0 |
| 52.5 to 55.1 | 2.0 | 9.5 | 23.3 | 42.0 | 61.3 | 32.3 |
| 55.1 to 57.7 | 1.0 | 5.0 | 12.5 | 22.6 | 34.2 | 17.7 |
| 57.7 to 60.4 | 0.4 | 1.8 | 4.5 | 9.2 | 15.2 | 7.3 |
| 60.4 to 63.0 | 0.8 | 3.9 | 10.9 | 20.0 | 29.0 | 15.1 |
| 63.0 to 65.6 | 0.5 | 3.6 | 9.4 | 16.7 | 24.6 | 12.8 |
| 65.6 to 68.2 | 1.0 | 5.8 | 15.5 | 28.0 | 43.0 | 21.6 |
| 68.2 to 70.8 | 0.8 | 5.4 | 13.9 | 24.9 | 38.5 | 19.2 |
| 70.8 to 73.5 | 0.8 | 5.4 | 14.4 | 25.7 | 39.5 | 19.6 |
| 73.5 to 76.1 | 0.4 | 3.3 | 8.0 | 14.6 | 21.6 | 10.9 |
| 76.1 to 78.7 | 0.3 | 2.2 | 5.6 | 10.6 | 16.5 | 7.9 |
| 78.7 to 81.3 | 0.1 | 0.4 | 1.0 | 2.1 | 3.4 | 1.5 |
| 81.3 to 84.0 | 0.2 | 1.2 | 3.1 | 6.1 | 7.7 | 4.0 |
| 84.0 to 86.6 | 0.1 | 0.2 | 0.6 | 1.2 | 2.3 | 1.0 |
| 86.6 to 89.2 | 0.5 | 1.8 | 5.0 | 8.8 | 13.8 | 6.6 |
| 99.7 to 102.3 | 0.2 | 0.7 | 1.7 | 3.1 | 5.6 | 2.4 |
| 102.3 to 105.0 | 0.2 | 1.0 | 2.6 | 4.2 | 6.4 | 3.1 |
| 105.0 to 107.6 | 0.2 | 0.8 | 2.5 | 4.6 | 6.7 | 3.2 |
| 107.6 to 110.2 | 0.3 | 0.9 | 2.5 | 4.4 | 7.1 | 3.3 |
| 110.2 to 112.8 | 0.4 | 1.4 | 3.4 | 6.4 | 10.3 | 4.8 |
| 112.8 to 115.5 | 0.3 | 1.1 | 2.7 | 4.3 | 7.6 | 3.5 |
| 115.5 to 118.1 | 0.1 | 0.3 | 0.4 | 1.0 | 1.6 | 0.7 |

These are the peaks of the mean spectrum at 20 K. A peak is a bin, 1.31 meV wide, that stands over three combined standard errors above the dip between it and any higher one. The search starts after the first bin that lies wholly above 0.1 THz, and at most the ten highest are listed.

| Energy (meV) | THz | S (fm² per meV and atom) | Standard error of S over ten batches of directions |
| --- | --- | --- | --- |
| 20.3 | 4.92 | 0.0735 | ±0.0013 |
| 25.6 | 6.19 | 0.0759 | ±0.0020 |
| 34.8 | 8.41 | 0.0570 | ±0.0009 |
| 50.5 | 12.21 | 0.0367 | ±0.0009 |
| 54.4 | 13.17 | 0.0352 | ±0.0010 |
| 61.0 | 14.75 | 0.0162 | ±0.0003 |
| 67.6 | 16.34 | 0.0269 | ±0.0006 |
| 72.8 | 17.61 | 0.0229 | ±0.0006 |
| 76.8 | 18.56 | 0.0132 | ±0.0003 |
| 88.6 | 21.41 | 0.0132 | ±0.0003 |

## Limits

As a test, six supercells were drawn from the harmonic phonons' own distribution of displacements, with zero-point motion. This is the rms force that the harmonic constants miss in them, as a share of the whole, at the first of 100, 300 and 600 K where it passes 40%. The test's supercell is smaller than the phonons', and has harmonic constants of its own. A large share need not shift an element's mean frequency much.

| T (K) | All atoms of ordering F2-68 | O | K | Nb | Ta | Ru |
| --- | --- | --- | --- | --- | --- | --- |
| 300 | 33% | 29% | 22% | 41% | 44% | 28% |
| 600 | 45% | 43% | 31% | 56% | 53% | 35% |

| T (K) | All atoms of ordering F2-1 | O | K | Nb | Ru | Ta |
| --- | --- | --- | --- | --- | --- | --- |
| 300 | 30% | 26% | 22% | 33% | 26% | 45% |

The bars cover the sampling alone. Incoherent scattering, absorption, scattering by several phonons and the modes' widths are left out, as is which Q and E an instrument can reach. In ordering F2-68 45% of the rms force at 600 K isn't harmonic, so its values at that temperature and above are rough. For Ta in ordering F2-68 44% of the rms force isn't harmonic at 300 K, so that element's motion is rough from there. For Ta in ordering F2-1 45% of the rms force isn't harmonic at 300 K, so that element's motion is rough from there. No separate long-range electric term is added to the phonons, so the splitting of longitudinal from transverse optical modes is missing at Γ and rough near it. The potential has no spins, and magnetic scattering is left out.
